# Photoelasticity: LiGaPdI4, polymorph S1

The nominal charges in LiGaPdI4 are Li +1, Ga +1, Pd +2 and I -1.

The modes are from r²SCAN+rVV10, and the response to a field from r²SCAN, in our DFT code.

A strain changes the refractive indices. The photoelastic tensor p is the slope of the inverse of ε∞ against the strain.

The relaxed cell was strained in each of the six ways, in both senses, with the atoms held at their fractional places. The stress in GPa, positive in tension, and the forces in eV/Å are from r²SCAN+rVV10 on a mesh of 4×4×3 k-points. ε∞ is from r²SCAN on a mesh of 3×3×2. That was only the starting mesh: at a gap of 0.78 eV our DFT code was left to choose the final one, which needn't settle ε∞ itself, and a finer start needn't end on a finer mesh. Shears are engineering strains, and tensors are listed as xx, yy, zz, yz, xz and xy. Our DFT code returned:

```
strain xx +1%
stress 0.7093 0.2234 0.3067 0.0000 0.0000 0.0000
ε∞ 5.742988 5.779703 7.313038 0.000000 0.000000 0.000000
Li1 0.00000 -0.00104 0.00000
Li2 -0.00020 0.00000 0.00000
Li3 0.00020 0.00000 0.00000
Li4 0.00000 0.00104 0.00000
Ga1 -0.03654 0.00000 0.00000
Ga2 0.03654 0.00000 0.00000
Ga3 0.00000 0.06417 0.00000
Ga4 0.00000 -0.06417 0.00000
Pd1 -0.08346 -0.01130 0.01081
Pd2 -0.08346 0.01130 -0.01081
Pd3 0.08346 -0.01130 -0.01081
Pd4 0.08346 0.01130 0.01081
I1 -0.08232 0.04856 -0.00681
I2 0.08232 -0.04856 -0.00681
I3 -0.06298 -0.03415 -0.00552
I4 0.06298 0.03415 -0.00552
I5 -0.08023 -0.02438 -0.03971
I6 -0.02296 0.02268 -0.00799
I7 0.08023 0.02438 -0.03971
I8 0.02296 -0.02268 -0.00799
I9 0.06298 -0.03415 0.00552
I10 -0.06298 0.03415 0.00552
I11 0.08232 0.04856 0.00681
I12 -0.08232 -0.04856 0.00681
I13 0.08023 -0.02438 0.03971
I14 0.02296 0.02268 0.00799
I15 -0.02296 -0.02268 0.00799
I16 -0.08023 0.02438 0.03971

strain xx -1%
stress -0.7705 -0.2427 -0.3271 0.0000 0.0000 0.0000
ε∞ 5.812154 5.773779 7.247710 0.000000 0.000000 0.000000
Li1 0.00000 0.00080 0.00000
Li2 -0.00095 0.00000 0.00000
Li3 0.00095 0.00000 0.00000
Li4 0.00000 -0.00080 0.00000
Ga1 0.04307 0.00000 0.00000
Ga2 -0.04307 0.00000 0.00000
Ga3 0.00000 -0.07196 0.00000
Ga4 0.00000 0.07196 0.00000
Pd1 0.09020 0.01246 -0.01305
Pd2 0.09020 -0.01246 0.01305
Pd3 -0.09020 0.01246 0.01305
Pd4 -0.09020 -0.01246 -0.01305
I1 0.08775 -0.05326 0.00572
I2 -0.08775 0.05326 0.00572
I3 0.06617 0.03621 0.00449
I4 -0.06617 -0.03621 0.00449
I5 0.08631 0.02798 0.04278
I6 0.02516 -0.02398 0.01013
I7 -0.08631 -0.02798 0.04278
I8 -0.02516 0.02398 0.01013
I9 -0.06617 0.03621 -0.00449
I10 0.06617 -0.03621 -0.00449
I11 -0.08775 -0.05326 -0.00572
I12 0.08775 0.05326 -0.00572
I13 -0.08631 0.02798 -0.04278
I14 -0.02516 -0.02398 -0.01013
I15 0.02516 0.02398 -0.01013
I16 0.08631 -0.02798 -0.04278

strain yy +1%
stress 0.2234 0.7093 0.3067 0.0000 0.0000 0.0000
ε∞ 5.779802 5.743079 7.313220 0.000000 0.000000 0.000000
Li1 0.00000 -0.00020 0.00000
Li2 -0.00104 0.00000 0.00000
Li3 0.00104 0.00000 0.00000
Li4 0.00000 0.00020 0.00000
Ga1 0.06417 0.00000 0.00000
Ga2 -0.06417 0.00000 0.00000
Ga3 0.00000 -0.03654 0.00000
Ga4 0.00000 0.03654 0.00000
Pd1 0.01130 0.08346 -0.01081
Pd2 0.01130 -0.08346 0.01081
Pd3 -0.01130 0.08346 0.01081
Pd4 -0.01130 -0.08346 -0.01081
I1 -0.03415 0.06298 -0.00552
I2 0.03415 -0.06298 -0.00552
I3 -0.04856 -0.08232 -0.00681
I4 0.04856 0.08232 -0.00681
I5 -0.02268 -0.02296 -0.00799
I6 -0.02438 0.08023 -0.03971
I7 0.02268 0.02296 -0.00799
I8 0.02438 -0.08023 -0.03971
I9 0.04856 -0.08232 0.00681
I10 -0.04856 0.08232 0.00681
I11 0.03415 0.06298 0.00552
I12 -0.03415 -0.06298 0.00552
I13 0.02268 -0.02296 0.00799
I14 0.02438 0.08023 0.03971
I15 -0.02438 -0.08023 0.03971
I16 -0.02268 0.02296 0.00799

strain yy -1%
stress -0.2427 -0.7705 -0.3271 0.0000 0.0000 0.0000
ε∞ 5.773726 5.812154 7.247976 0.000000 0.000000 0.000000
Li1 0.00000 -0.00095 0.00000
Li2 0.00080 0.00000 0.00000
Li3 -0.00080 0.00000 0.00000
Li4 0.00000 0.00095 0.00000
Ga1 -0.07196 0.00000 0.00000
Ga2 0.07196 0.00000 0.00000
Ga3 0.00000 0.04307 0.00000
Ga4 0.00000 -0.04307 0.00000
Pd1 -0.01246 -0.09020 0.01305
Pd2 -0.01246 0.09020 -0.01305
Pd3 0.01246 -0.09020 -0.01305
Pd4 0.01246 0.09020 0.01305
I1 0.03621 -0.06617 0.00449
I2 -0.03621 0.06617 0.00449
I3 0.05326 0.08775 0.00572
I4 -0.05326 -0.08775 0.00572
I5 0.02398 0.02516 0.01013
I6 0.02798 -0.08631 0.04278
I7 -0.02398 -0.02516 0.01013
I8 -0.02798 0.08631 0.04278
I9 -0.05326 0.08775 -0.00572
I10 0.05326 -0.08775 -0.00572
I11 -0.03621 -0.06617 -0.00449
I12 0.03621 0.06617 -0.00449
I13 -0.02398 0.02516 -0.01013
I14 -0.02798 -0.08631 -0.04278
I15 0.02798 0.08631 -0.04278
I16 0.02398 -0.02516 -0.01013

strain zz +1%
stress 0.3055 0.3055 0.4846 0.0000 0.0000 0.0000
ε∞ 5.767054 5.767054 7.264619 0.000000 0.000000 0.000000
Li1 0.00000 0.00263 0.00000
Li2 0.00263 0.00000 0.00000
Li3 -0.00263 0.00000 0.00000
Li4 0.00000 -0.00263 0.00000
Ga1 -0.08191 0.00000 0.00000
Ga2 0.08191 0.00000 0.00000
Ga3 0.00000 -0.08191 0.00000
Ga4 0.00000 0.08191 0.00000
Pd1 -0.03357 0.03357 0.00000
Pd2 -0.03357 -0.03357 0.00000
Pd3 0.03357 0.03357 0.00000
Pd4 0.03357 -0.03357 0.00000
I1 -0.00655 0.01303 -0.00866
I2 0.00655 -0.01303 -0.00866
I3 -0.01303 -0.00655 -0.00866
I4 0.01303 0.00655 -0.00866
I5 -0.06476 -0.01674 -0.03875
I6 -0.01674 0.06476 -0.03875
I7 0.06476 0.01674 -0.03875
I8 0.01674 -0.06476 -0.03875
I9 0.01303 -0.00655 0.00866
I10 -0.01303 0.00655 0.00866
I11 0.00655 0.01303 0.00866
I12 -0.00655 -0.01303 0.00866
I13 0.06476 -0.01674 0.03875
I14 0.01674 0.06476 0.03875
I15 -0.01674 -0.06476 0.03875
I16 -0.06476 0.01674 0.03875

strain zz -1%
stress -0.3282 -0.3282 -0.5302 0.0000 0.0000 0.0000
ε∞ 5.784691 5.784691 7.289576 0.000000 0.000000 0.000000
Li1 0.00000 -0.00320 0.00000
Li2 -0.00320 0.00000 0.00000
Li3 0.00320 0.00000 0.00000
Li4 0.00000 0.00320 0.00000
Ga1 0.08532 0.00000 0.00000
Ga2 -0.08532 0.00000 0.00000
Ga3 0.00000 0.08532 0.00000
Ga4 0.00000 -0.08532 0.00000
Pd1 0.03680 -0.03680 0.00000
Pd2 0.03680 0.03680 0.00000
Pd3 -0.03680 -0.03680 0.00000
Pd4 -0.03680 0.03680 0.00000
I1 0.00755 -0.01423 0.00947
I2 -0.00755 0.01423 0.00947
I3 0.01423 0.00755 0.00947
I4 -0.01423 -0.00755 0.00947
I5 0.06771 0.01812 0.04429
I6 0.01812 -0.06771 0.04429
I7 -0.06771 -0.01812 0.04429
I8 -0.01812 0.06771 0.04429
I9 -0.01423 0.00755 -0.00947
I10 0.01423 -0.00755 -0.00947
I11 -0.00755 -0.01423 -0.00947
I12 0.00755 0.01423 -0.00947
I13 -0.06771 0.01812 -0.04429
I14 -0.01812 -0.06771 -0.04429
I15 0.01812 0.06771 -0.04429
I16 0.06771 -0.01812 -0.04429

strain yz +2%
stress -0.0094 -0.0212 -0.0202 0.5279 0.0000 0.0000
ε∞ 5.779446 5.780282 7.285622 0.034643 0.000000 0.000000
Li1 0.00192 -0.00063 0.00613
Li2 0.00014 0.00000 0.00000
Li3 0.00049 0.00000 0.00000
Li4 0.00192 0.00063 -0.00613
Ga1 0.03535 0.00000 0.00000
Ga2 0.03528 0.00000 0.00000
Ga3 -0.00747 0.01209 -0.11495
Ga4 -0.00747 -0.01209 0.11495
Pd1 -0.01741 -0.01203 0.04915
Pd2 -0.01741 0.01203 -0.04915
Pd3 -0.01453 -0.00941 0.04683
Pd4 -0.01453 0.00941 -0.04683
I1 0.00080 -0.01097 0.03561
I2 -0.00058 -0.01097 -0.03667
I3 0.00188 -0.01573 -0.02836
I4 0.00040 -0.01507 0.02773
I5 -0.03430 -0.02346 -0.02518
I6 0.03705 -0.08137 0.07783
I7 -0.03616 -0.02460 0.02841
I8 0.03275 -0.06415 -0.07126
I9 0.00040 0.01507 -0.02773
I10 0.00188 0.01573 0.02836
I11 -0.00058 0.01097 0.03667
I12 0.00080 0.01097 -0.03561
I13 -0.03616 0.02460 -0.02841
I14 0.03275 0.06415 0.07126
I15 0.03705 0.08137 -0.07783
I16 -0.03430 0.02346 0.02518

strain yz -2%
stress -0.0094 -0.0212 -0.0202 -0.5279 0.0000 0.0000
ε∞ 5.779710 5.780329 7.285777 -0.034487 0.000000 0.000000
Li1 -0.00192 -0.00063 -0.00613
Li2 -0.00049 0.00000 0.00000
Li3 -0.00014 0.00000 0.00000
Li4 -0.00192 0.00063 0.00613
Ga1 -0.03528 0.00000 0.00000
Ga2 -0.03535 0.00000 0.00000
Ga3 0.00747 0.01209 0.11495
Ga4 0.00747 -0.01209 -0.11495
Pd1 0.01453 -0.00941 -0.04683
Pd2 0.01453 0.00941 0.04683
Pd3 0.01741 -0.01203 -0.04915
Pd4 0.01741 0.01203 0.04915
I1 0.00058 0.01097 -0.03667
I2 -0.00080 0.01097 0.03561
I3 -0.00040 0.01507 0.02773
I4 -0.00188 0.01573 -0.02836
I5 0.03616 0.02460 0.02841
I6 -0.03275 0.06415 -0.07126
I7 0.03430 0.02346 -0.02518
I8 -0.03705 0.08137 0.07783
I9 -0.00188 -0.01573 0.02836
I10 -0.00040 -0.01507 -0.02773
I11 -0.00080 -0.01097 -0.03561
I12 0.00058 -0.01097 0.03667
I13 0.03430 -0.02346 0.02518
I14 -0.03705 -0.08137 -0.07783
I15 -0.03275 -0.06415 0.07126
I16 0.03616 -0.02460 -0.02841

strain xz +2%
stress -0.0212 -0.0094 -0.0202 0.0000 0.5279 0.0000
ε∞ 5.779861 5.779370 7.285945 0.000000 0.034908 0.000000
Li1 0.00000 -0.00049 0.00000
Li2 -0.00063 -0.00192 0.00613
Li3 0.00063 -0.00192 -0.00613
Li4 0.00000 -0.00014 0.00000
Ga1 0.01209 0.00747 -0.11495
Ga2 -0.01209 0.00747 0.11495
Ga3 0.00000 -0.03528 0.00000
Ga4 0.00000 -0.03535 0.00000
Pd1 0.01203 0.01741 -0.04915
Pd2 0.00941 0.01453 -0.04683
Pd3 -0.01203 0.01741 0.04915
Pd4 -0.00941 0.01453 0.04683
I1 -0.01573 -0.00189 -0.02836
I2 -0.01507 -0.00040 0.02773
I3 -0.01097 0.00058 -0.03667
I4 -0.01097 -0.00080 0.03561
I5 -0.06415 -0.03275 -0.07126
I6 -0.02346 0.03430 -0.02518
I7 -0.08137 -0.03705 0.07783
I8 -0.02460 0.03616 0.02841
I9 0.01097 0.00058 0.03667
I10 0.01097 -0.00080 -0.03561
I11 0.01573 -0.00189 0.02836
I12 0.01507 -0.00040 -0.02773
I13 0.06415 -0.03275 0.07126
I14 0.02346 0.03430 0.02518
I15 0.02460 0.03616 -0.02841
I16 0.08137 -0.03705 -0.07783

strain xz -2%
stress -0.0212 -0.0094 -0.0202 0.0000 -0.5279 0.0000
ε∞ 5.780285 5.779238 7.285701 0.000000 -0.034825 0.000000
Li1 0.00000 0.00014 0.00000
Li2 -0.00063 0.00192 -0.00613
Li3 0.00063 0.00192 0.00613
Li4 0.00000 0.00049 0.00000
Ga1 0.01209 -0.00747 0.11495
Ga2 -0.01209 -0.00747 -0.11495
Ga3 0.00000 0.03535 0.00000
Ga4 0.00000 0.03528 0.00000
Pd1 0.00941 -0.01453 0.04683
Pd2 0.01203 -0.01741 0.04915
Pd3 -0.00941 -0.01453 -0.04683
Pd4 -0.01203 -0.01741 -0.04915
I1 0.01507 0.00040 0.02773
I2 0.01573 0.00188 -0.02836
I3 0.01097 0.00080 0.03561
I4 0.01097 -0.00058 -0.03667
I5 0.08137 0.03705 0.07783
I6 0.02460 -0.03616 0.02841
I7 0.06415 0.03275 -0.07126
I8 0.02346 -0.03430 -0.02518
I9 -0.01097 0.00080 -0.03561
I10 -0.01097 -0.00058 0.03667
I11 -0.01507 0.00040 -0.02773
I12 -0.01573 0.00188 0.02836
I13 -0.08137 0.03705 -0.07783
I14 -0.02460 -0.03616 -0.02841
I15 -0.02346 -0.03430 0.02518
I16 -0.06415 0.03275 0.07126

strain xy +2%
stress -0.0226 -0.0226 -0.0107 0.0000 0.0000 0.5138
ε∞ 5.775023 5.775023 7.275074 0.000000 0.000000 0.036501
Li1 0.00175 -0.00031 0.00522
Li2 -0.00031 0.00175 -0.00522
Li3 0.00031 -0.00175 -0.00522
Li4 -0.00175 0.00031 0.00522
Ga1 -0.01015 0.14484 0.02143
Ga2 0.01015 -0.14484 0.02143
Ga3 0.14484 -0.01015 -0.02143
Ga4 -0.14484 0.01015 -0.02143
Pd1 -0.00949 0.00949 0.00000
Pd2 0.01178 0.01178 0.00000
Pd3 -0.01178 -0.01178 0.00000
Pd4 0.00949 -0.00949 0.00000
I1 0.12170 -0.09330 -0.00650
I2 -0.12170 0.09330 -0.00650
I3 -0.08071 -0.11108 0.00596
I4 0.08071 0.11108 0.00596
I5 -0.04935 -0.03288 -0.04022
I6 0.03654 -0.05256 0.04327
I7 0.04935 0.03288 -0.04022
I8 -0.03654 0.05256 0.04327
I9 -0.09330 0.12170 0.00650
I10 0.09330 -0.12170 0.00650
I11 0.11108 0.08071 -0.00596
I12 -0.11108 -0.08071 -0.00596
I13 -0.05256 0.03654 -0.04327
I14 0.03288 0.04935 0.04022
I15 -0.03288 -0.04935 0.04022
I16 0.05256 -0.03654 -0.04327

strain xy -2%
stress -0.0226 -0.0226 -0.0107 0.0000 0.0000 -0.5138
ε∞ 5.775271 5.775271 7.274751 0.000000 0.000000 -0.036416
Li1 -0.00175 -0.00031 -0.00522
Li2 -0.00031 -0.00175 0.00522
Li3 0.00031 0.00175 0.00522
Li4 0.00175 0.00031 -0.00522
Ga1 -0.01015 -0.14484 -0.02143
Ga2 0.01015 0.14484 -0.02143
Ga3 -0.14484 -0.01015 0.02143
Ga4 0.14484 0.01015 0.02143
Pd1 0.01178 -0.01178 0.00000
Pd2 -0.00949 -0.00949 0.00000
Pd3 0.00949 0.00949 0.00000
Pd4 -0.01178 0.01178 0.00000
I1 -0.11108 0.08071 0.00596
I2 0.11108 -0.08071 0.00596
I3 0.09330 0.12169 -0.00650
I4 -0.09330 -0.12169 -0.00650
I5 0.05256 0.03654 0.04327
I6 -0.03288 0.04935 -0.04022
I7 -0.05256 -0.03654 0.04327
I8 0.03288 -0.04935 -0.04022
I9 0.08071 -0.11108 -0.00596
I10 -0.08071 0.11108 -0.00596
I11 -0.12169 -0.09330 0.00650
I12 0.12169 0.09330 0.00650
I13 0.04935 -0.03288 0.04022
I14 -0.03654 -0.05256 -0.04327
I15 0.03654 0.05256 -0.04327
I16 -0.04935 0.03288 0.04022
```

For the strain xx, ε∞ xx has the slope (5.742988 − 5.812154)/0.02 = -3.4583. The slope of the inverse is −ε∞⁻¹ (slope) ε∞⁻¹. Here and for the indices, ε∞ is the unstrained one of the permittivity's run, from a mesh of 3×3×2, whose xx, yy, zz, yz, xz and xy are 5.7777, 5.7777, 7.2767, 0.0000, 0.0000, 0.0000. With the light's pairs xx, yy, zz, yz, xz and xy as rows and the strains as columns, and averaged over the symmetry, p with the atoms held is:

```
 0.104  -0.009   0.026   0.000   0.000   0.000
-0.009   0.104   0.026   0.000   0.000   0.000
-0.062  -0.062   0.024   0.000   0.000   0.000
 0.000   0.000   0.000  -0.041   0.000   0.000
 0.000   0.000   0.000   0.000  -0.041   0.000
 0.000   0.000   0.000   0.000   0.000  -0.055
```

The strain's forces shift the atoms by the inverse of the force constants times those forces, and the Raman tensors turn the shifts into a further change of ε∞, 4π/V times their product. That adds:

```
0.312  0.190  0.244  0.000  0.000  0.000
0.190  0.312  0.244  0.000  0.000  0.000
0.195  0.195  0.129  0.000  0.000  0.000
0.000  0.000  0.000  0.063  0.000  0.000
0.000  0.000  0.000  0.000  0.063  0.000
0.000  0.000  0.000  0.000  0.000  0.033
```

So the whole tensor is:

```
 0.415   0.181   0.270   0.000   0.000   0.000
 0.181   0.415   0.270   0.000   0.000   0.000
 0.133   0.133   0.153   0.000   0.000   0.000
 0.000   0.000   0.000   0.021   0.000   0.000
 0.000   0.000   0.000   0.000   0.021   0.000
 0.000   0.000   0.000   0.000   0.000  -0.021
```

The strain xx was repeated from a mesh of 5×5×3, which returned these values of ε∞ for its two senses:

```
5.743595 5.780207 7.311643 0.000000 0.000000 0.000000
5.812681 5.773504 7.245918 0.000000 0.000000 0.000000
```

Its largest entry is p₁₁ = 0.415. The entries with the atoms held miss the crystal's symmetry by up to 0.0003, the tests of the frequencies move the ions' part by up to 0.0049, and the Raman tensors' error by up to 0.0020. That repeat moves its column by up to 0.0012. In quadrature, and rounded up, that is ±0.006. The cutoff and the size of the strains weren't tested.

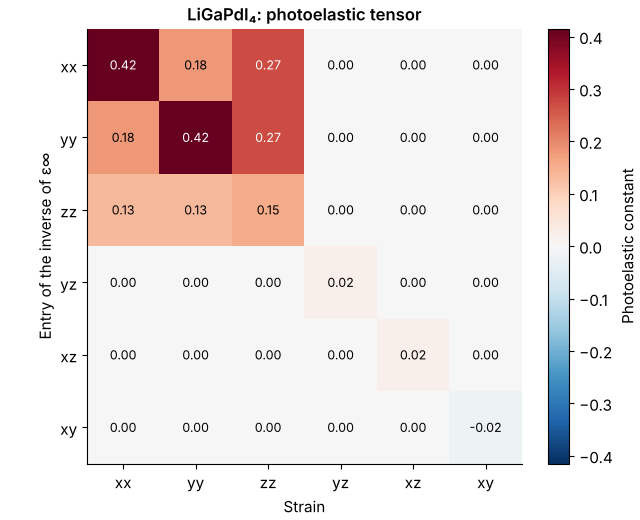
The photoelastic constants of polymorph S1 of LiGaPdI4, with the atoms free: the change of each entry of the inverse of ε∞ for each strain.

The same stresses and forces give the elastic constants in GPa, with the atoms free:

```
37.6   6.9  16.0   0.0   0.0   0.0
 6.9  37.6  16.0   0.0   0.0   0.0
16.0  16.0  27.4   0.0   0.0   0.0
 0.0   0.0   0.0  14.0   0.0   0.0
 0.0   0.0   0.0   0.0  14.0   0.0
 0.0   0.0   0.0   0.0   0.0   6.1
```

Their inverse gives the strains for a pressure of 1 GPa as -1.6131, -1.6131, -1.7661, 0.0000, 0.0000, 0.0000%. Through p, ε∞ then changes by 0.48039, 0.48039 and 0.37084 along x, y and z, and over 2n that is 0.09993, 0.09993 and 0.06874 in the index for each GPa.

Sound bends light in proportion to n⁶p²/ρv³. The density ρ is 5403 kg/m³, and the speed v of a compression along each axis, taken as √(C/ρ) with that axis's own constant, is 2637, 2637 and 2252 m/s. With the light's polarisation as rows and the sound's direction as columns, the figures in 10⁻¹⁵ s³/kg are:

```
335.49   63.77  228.50
 63.77  335.49  228.50
 69.18   69.18  146.00
```

That leaves out the coupling to shear waves along an axis of low symmetry.

The error bars are numerical, and rounded up. They leave out the functional's own error, which is usually the larger, and all effects of temperature.

These are this log's own runs. The modes and the unstrained crystal's tensors are from those of the earlier logs, whose wall times name their builds.

```
Our DFT code, r²SCAN+rVV10, the stress and forces of a strained cell: 28 atoms (P4_322 at rest), 4×4×3 k-points, 500 eV, 18 s (median of 12 runs) on one NVIDIA H100 GPU
Our DFT code, r²SCAN, ε∞ of a strained cell: 28 atoms (P4_322 at rest), 3×3×2 k-points, 500 eV, 4.4 min (median of 12 runs) on one NVIDIA H100 GPU; the unmoved cell's ε∞ took 8 s, but in a newer build
Our DFT code, r²SCAN, ε∞ of a strained cell, from a finer mesh: 28 atoms (P4_322 at rest), 5×5×3 k-points, 500 eV, 6.1 min (median of 2 runs) on one NVIDIA H100 GPU
```
